# Isotope shifts of the vibrations: Ga2Ir3Pb3O12, polymorph F1

The nominal charges in Ga2Ir3Pb3O12 are Ga +3, Ir +4, Pb +2 and O -2.

The state of this polymorph that was run is F1-1.

The modes are from r²SCAN+rVV10, in our DFT code. The log of the vibrations tells of the occupations.

Changing an isotope changes the masses and leaves the force constants alone, so the shifts show which atoms each line belongs to. The dynamical matrix was built again from the force constants that were calculated for the vibrations at Γ, with each of the elements below in turn given another mass, and modes were paired by the overlap of their eigenvectors. A star marks a pair whose squared overlap is under 0.7, where the new mass mixes neighbouring modes and the shift means little. The masses are physical constants.

| Element | Usual mass (amu) | Substituted mass (amu) |
| --- | --- | --- |
| O | 15.999 | 17.999 |
| Ga | 69.723 | 70.925 |

| cm⁻¹ | Symmetry | O's share (%), and shift with ¹⁸O (cm⁻¹) | Ga's share (%), and shift with ⁷¹Ga (cm⁻¹) |
| --- | --- | --- | --- |
| 67.4 | A | 1, -0.05 | 2, -0.01 |
| 75.7 | A | 2, -0.09 | 3, -0.02 |
| 82.4 | A | 4, -0.20 | 4, -0.03 |
| 89.8 | A | 4, -0.21 | 2, -0.02 |
| 97.9 | A | 5, -0.32 | 6, -0.05 |
| 106.6 | A | 9, -0.57 | 5, -0.05 |
| 114.1 | A | 11, -0.76 | 12, -0.12 |
| 120.3 | A | 5, -0.39 | 10, -0.11 |
| 128.5 | A | 4, -0.35 | 6, -0.06 |
| 138.9 | A | 15, -1.33 | 34, -0.41 |
| 144.5 | A | 10, -0.94 | 38, -0.48 |
| 164.8 | A | 10, -1.12 | 14, -0.20 |
| 173.1 | A | 16, -1.80 | 41, -0.61 |
| 181.7 | A | 8, -1.01 | 15, -0.26 |
| 186.0 | A | 18, -2.27 | 19, -0.30 |
| 192.3 | A | 10, -1.29 | 7, -0.13 |
| 194.8 | A | 18, -1.98 | 37, -0.59 |
| 218.7 | A | 52, -7.06 | 15, -0.29 |
| 228.8 | A | 27, -3.60 | 32, -0.64 |
| 235.5 | A | 38, -6.03 | 49, -1.01 |
| 242.0 | A | 21, -3.29 | 50, -1.03 |
| 254.0 | A | 44, -6.15 | 34, -0.73 |
| 266.3 | A | 54, -7.60 | 42, -0.93 |
| 288.4 | A | 84, -13.41 | 10, -0.23 |
| 308.0 | A | 78, -13.81 | 15, -0.39 |
| 310.9 | A | 81, -14.32* | 14, -0.38 |
| 321.2 | A | 87, -15.14 | 9, -0.24 |
| 350.9 | A | 96, -19.29 | 1, -0.04 |
| 362.8 | A | 96, -19.82 | 1, -0.02 |
| 367.7 | A | 92, -19.22 | 1, -0.04 |
| 383.7 | A | 94, -20.66 | 1, -0.02 |
| 387.5 | A | 93, -20.48 | 1, -0.03 |
| 394.7 | A | 94, -21.06 | 2, -0.08 |
| 400.7 | A | 91, -20.65 | 2, -0.07 |
| 407.2 | A | 97, -22.55 | 1, -0.03 |
| 422.6 | A | 95, -22.88 | 2, -0.08 |
| 438.3 | A | 96, -24.11 | 0, -0.02 |
| 450.5 | A | 96, -24.80 | 1, -0.03 |
| 465.3 | A | 95, -25.26 | 1, -0.02 |
| 471.9 | A | 93, -24.92 | 2, -0.07 |
| 488.0 | A | 91, -25.32 | 3, -0.13 |
| 501.1 | A | 94, -26.84 | 2, -0.09 |
| 513.0 | A | 94, -27.37 | 1, -0.06 |
| 525.4 | A | 92, -27.58 | 2, -0.07 |
| 537.7 | A | 92, -28.03 | 5, -0.22 |
| 541.7 | A | 91, -27.91 | 5, -0.21 |
| 550.9 | A | 95, -30.01 | 2, -0.08 |
| 570.9 | A | 97, -31.49 | 1, -0.04 |
| 591.1 | A | 97, -32.65 | 2, -0.08 |
| 594.7 | A | 96, -32.59 | 2, -0.09 |
| 601.9 | A | 97, -33.52 | 2, -0.08 |
| 608.5 | A | 95, -32.97 | 1, -0.03 |
| 622.4 | A | 98, -34.71 | 2, -0.09 |
| 640.1 | A | 100, -36.45 | 0, -0.01 |
| 667.1 | A | 97, -37.11 | 0, -0.02 |
| 697.4 | A | 96, -38.41 | 1, -0.08 |
| 758.0 | A | 99, -42.71 | 0, 0.00 |

For a small change of mass, or a mode that the element dominates, and unless the mode mixes with a near one of its own symmetry, a shift is close to ω[√(1 − s(1 − m/m′)) − 1], where m and m′ are the two masses and s is the element's share of the kinetic energy. That is exact for a diatomic molecule, and for any mode to first order in the change of mass. For the mode at 758 cm⁻¹ (A) with ¹⁸O that is 758.0 × [√(1 − 0.986 × 0.1111) − 1] = -42.73 cm⁻¹, against -42.71 from the whole matrix. The shifts are harmonic, and leave out the change of volume and the disorder of a mixture of isotopes.

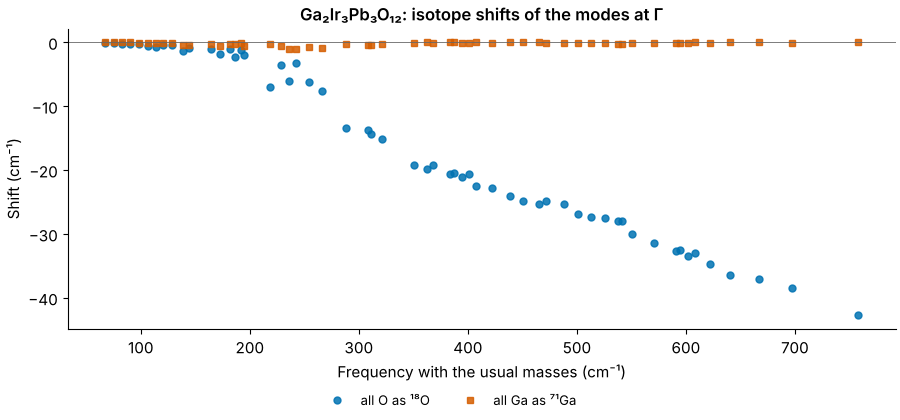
How far each real mode at Γ of polymorph F1 of Ga2Ir3Pb3O12 moves when all atoms of one element are given another isotope's mass.
